# Thermal expansion and heat capacity: SrSn3PbTe9, polymorph F1

The nominal charges in SrSn3PbTe9 are Sr +2, Sn +4, Pb +4 and Te -2.

The phonons here are calculated in the learned interatomic potential that was used for the structure search.

A harmonic crystal doesn't expand. A real one does because its frequencies change with strain, so that straining it can lower the phonons' free energy at the cost of some elastic energy. Two routes are taken. The first expands to first order about the static structure, which gives every direction. The second finds the least of the free energy over several volumes, which also gives the bulk modulus against temperature, but it keeps the static shape of the cell at each volume. Neither includes the change of frequency that the phonons' own amplitudes bring.

Polymorph F1's values are those of ordering S7 (P1, 42 atoms) alone. It stands for 100% of the weight at 300 K, which is its own and that of any other orderings that weren't calculated and are assigned to it. It is periodic, so disorder among the sites isn't included.

## Polymorph F1

The ordering (P1, 42 atoms) was taken from DFT and relaxed again in the learned potential, since phonons need a structure at rest in the forces that are used. Its volume went from 32.706 to 31.777 Å³ per atom, a change of −2.8%, and the furthest that an atom moved within the cell was 0.086 Å. The conventional cell is then a = 4.454, b = 13.442 and c = 22.736 Å, with α = 78.7°, β = 89.4° and γ = 90.0°.

The force constants come from moving each of the 42 atoms of the primitive cell by ±0.02 Å along three axes, in a supercell of 1260 atoms. On a mesh of 18×6×4 wave vectors, which avoids Γ, the frequencies reach 4.78 THz and average 2.49 THz. As interpolated, the lowest is imaginary, at 0.17i THz, and the 0.02% of the modes that are imaginary or under 0.1 THz are left out of every sum.

The softest interpolated modes were calculated again in supercells that hold their wave vectors, which are given in the conventional cell's reciprocal axes.

| q | Atoms in the supercell | Lowest mode as interpolated (THz) | Calculated directly (THz) |
| --- | --- | --- | --- |
| (−1/18, −2/9, 1/9) | 756 | 0.21i | 0.26 |

The mesh's modes are spread as follows, per atom of the crystal. Each mode is divided among the elements by their shares of its kinetic energy.

| Frequency (THz) | All | Sr | Sn | Te | Pb |
| --- | --- | --- | --- | --- | --- |
| 0.00 to 0.16 | 0.0004 | 0.0000 | 0.0001 | 0.0003 | 0.0000 |
| 0.16 to 0.32 | 0.0025 | 0.0001 | 0.0005 | 0.0016 | 0.0003 |
| 0.32 to 0.48 | 0.0084 | 0.0004 | 0.0016 | 0.0047 | 0.0017 |
| 0.48 to 0.64 | 0.0343 | 0.0008 | 0.0036 | 0.0120 | 0.0179 |
| 0.64 to 0.80 | 0.0497 | 0.0009 | 0.0074 | 0.0173 | 0.0242 |
| 0.80 to 0.96 | 0.0515 | 0.0010 | 0.0143 | 0.0234 | 0.0127 |
| 0.96 to 1.12 | 0.0946 | 0.0015 | 0.0267 | 0.0422 | 0.0242 |
| 1.12 to 1.28 | 0.1305 | 0.0028 | 0.0377 | 0.0614 | 0.0286 |
| 1.28 to 1.43 | 0.1541 | 0.0046 | 0.0480 | 0.0814 | 0.0201 |
| 1.43 to 1.59 | 0.1531 | 0.0065 | 0.0462 | 0.0866 | 0.0137 |
| 1.59 to 1.75 | 0.1650 | 0.0090 | 0.0552 | 0.0888 | 0.0120 |
| 1.75 to 1.91 | 0.1409 | 0.0080 | 0.0444 | 0.0805 | 0.0080 |
| 1.91 to 2.07 | 0.1360 | 0.0070 | 0.0429 | 0.0798 | 0.0063 |
| 2.07 to 2.23 | 0.1559 | 0.0060 | 0.0448 | 0.0989 | 0.0062 |
| 2.23 to 2.39 | 0.1368 | 0.0052 | 0.0278 | 0.0997 | 0.0041 |
| 2.39 to 2.55 | 0.1467 | 0.0049 | 0.0247 | 0.1137 | 0.0035 |
| 2.55 to 2.71 | 0.1674 | 0.0044 | 0.0240 | 0.1357 | 0.0033 |
| 2.71 to 2.87 | 0.2035 | 0.0049 | 0.0237 | 0.1695 | 0.0054 |
| 2.87 to 3.03 | 0.2218 | 0.0056 | 0.0245 | 0.1851 | 0.0066 |
| 3.03 to 3.19 | 0.1391 | 0.0054 | 0.0246 | 0.1045 | 0.0047 |
| 3.19 to 3.35 | 0.1075 | 0.0101 | 0.0236 | 0.0700 | 0.0038 |
| 3.35 to 3.51 | 0.1064 | 0.0119 | 0.0250 | 0.0662 | 0.0032 |
| 3.51 to 3.67 | 0.0759 | 0.0076 | 0.0212 | 0.0459 | 0.0013 |
| 3.67 to 3.83 | 0.0638 | 0.0088 | 0.0087 | 0.0453 | 0.0010 |
| 3.83 to 3.98 | 0.0445 | 0.0118 | 0.0009 | 0.0316 | 0.0002 |
| 3.98 to 4.14 | 0.0531 | 0.0148 | 0.0038 | 0.0344 | 0.0002 |
| 4.14 to 4.30 | 0.0588 | 0.0093 | 0.0181 | 0.0309 | 0.0004 |
| 4.30 to 4.46 | 0.0690 | 0.0232 | 0.0166 | 0.0287 | 0.0004 |
| 4.46 to 4.62 | 0.0779 | 0.0252 | 0.0016 | 0.0510 | 0.0001 |
| 4.62 to 4.78 | 0.0504 | 0.0125 | 0.0007 | 0.0371 | 0.0001 |

### Heat capacity and entropy

With x = hν/kT, a mode adds k·x²eˣ/(eˣ − 1)² to the heat capacity, k[x/(eˣ − 1) − ln(1 − e⁻ˣ)] to the entropy, and hν/2 + kT ln(1 − e⁻ˣ) to the free energy. These are averaged over the mesh, and given per atom. The mean square frequency is 7.25 THz², which corresponds to a Debye temperature of (h/k)·√(5⟨ν²⟩/3) = 167 K.

| T (K) | Free energy (meV) | Energy (meV) | Entropy (k) | Cv (k) | Cv (J/(g K)) |
| --- | --- | --- | --- | --- | --- |
| 0 | 15.45 | 15.45 | 0.0000 | 0.0000 | 0.0000 |
| 30 | 14.98 | 16.48 | 0.5803 | 1.1137 | 0.0720 |
| 40 | 14.32 | 17.65 | 0.9654 | 1.5657 | 0.1013 |
| 50 | 13.32 | 19.15 | 1.3531 | 1.9042 | 0.1232 |
| 75 | 9.43 | 23.85 | 2.2316 | 2.3977 | 0.1551 |
| 100 | 3.81 | 29.30 | 2.9571 | 2.6304 | 0.1702 |
| 125 | −3.22 | 35.11 | 3.5586 | 2.7530 | 0.1781 |
| 150 | −11.45 | 41.12 | 4.0673 | 2.8241 | 0.1827 |
| 200 | −30.83 | 53.47 | 4.8914 | 2.8983 | 0.1875 |
| 250 | −53.36 | 66.04 | 5.5424 | 2.9339 | 0.1898 |
| 300 | −78.43 | 78.73 | 6.0792 | 2.9536 | 0.1911 |
| 350 | −105.63 | 91.49 | 6.5355 | 2.9656 | 0.1919 |
| 400 | −134.66 | 104.28 | 6.9320 | 2.9735 | 0.1924 |
| 450 | −165.30 | 117.11 | 7.2826 | 2.9789 | 0.1927 |
| 500 | −197.36 | 129.95 | 7.5966 | 2.9827 | 0.1930 |
| 600 | −265.24 | 155.68 | 8.1409 | 2.9878 | 0.1933 |
| 700 | −337.43 | 181.44 | 8.6018 | 2.9908 | 0.1935 |
| 800 | −413.32 | 207.22 | 9.0013 | 2.9928 | 0.1936 |
| 900 | −492.43 | 233.02 | 9.3539 | 2.9942 | 0.1937 |
| 1000 | −574.42 | 258.82 | 9.6694 | 2.9952 | 0.1938 |

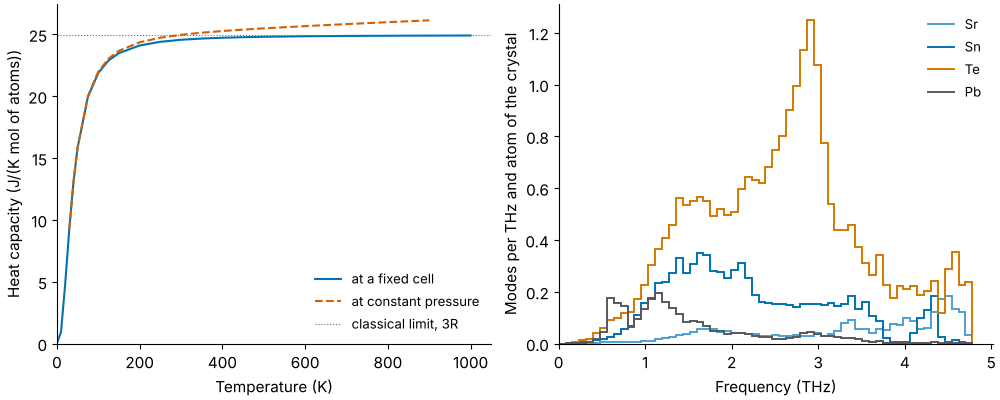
The lattice's heat capacity in F1 (left), and the density of the phonons from which it comes, divided among the elements by their shares of each mode's kinetic energy (right). The curve at constant pressure ends before the strain from warming passes 1.7% in the mean or 3% in one direction.

### Stiffness

The cell was strained by ±0.6% in each of the six Voigt directions, with shears as engineering strains, and its atoms were relaxed each time. x, y and z are the Cartesian axes in which the conventional cell's unit vectors are a = (1.000, −0.001, −0.002), b = (0.001, 1.000, 0.003), c = (0.014, 0.194, 0.981). Stresses are in GPa, and positive in tension.

| Strain | xx | yy | zz | yz | xz | xy | Energy (meV/atom) | Largest shift (Å) |
| --- | --- | --- | --- | --- | --- | --- | --- | --- |
| +xx | 0.333 | 0.256 | 0.080 | −0.006 | 0.006 | −0.002 | 0.203 | 0.040 |
| −xx | −0.387 | −0.282 | −0.083 | 0.001 | −0.001 | 0.006 | 0.229 | 0.018 |
| +yy | 0.260 | 0.304 | 0.087 | 0.026 | −0.015 | −0.004 | 0.189 | 0.063 |
| −yy | −0.280 | −0.397 | −0.091 | −0.006 | 0.005 | 0.009 | 0.235 | 0.025 |
| +zz | 0.080 | 0.090 | 0.409 | 0.002 | −0.011 | −0.003 | 0.247 | 0.043 |
| −zz | −0.084 | −0.091 | −0.434 | −0.002 | 0.012 | 0.002 | 0.255 | 0.049 |
| +yz | −0.004 | 0.007 | 0.000 | 0.050 | 0.003 | 0.016 | 0.031 | 0.026 |
| −yz | 0.005 | −0.019 | −0.003 | −0.049 | −0.005 | −0.010 | 0.029 | 0.028 |
| +xz | 0.004 | −0.011 | −0.012 | 0.005 | 0.053 | −0.001 | 0.034 | 0.020 |
| −xz | −0.005 | 0.005 | 0.010 | −0.004 | −0.055 | 0.002 | 0.034 | 0.017 |
| +xy | −0.013 | −0.018 | −0.005 | 0.011 | 0.000 | 0.214 | 0.129 | 0.030 |
| −xy | −0.006 | 0.008 | 0.000 | −0.018 | 0.004 | −0.213 | 0.127 | 0.029 |

Each column of the stiffness is the difference between two such stresses over 0.012. So C₁₁ = (0.333 − (−0.387))/0.012 = 60.0 GPa. Making the matrix symmetric and giving it the relaxed structure's symmetry changes no entry by more than 0.6 GPa.

| C (GPa) | xx | yy | zz | yz | xz | xy |
| --- | --- | --- | --- | --- | --- | --- |
| xx | 60.0 | 44.9 | 13.6 | −0.7 | 0.6 | −0.6 |
| yy | 44.9 | 58.4 | 14.9 | 2.4 | −1.5 | −1.6 |
| zz | 13.6 | 14.9 | 70.3 | 0.3 | −1.9 | −0.4 |
| yz | −0.7 | 2.4 | 0.3 | 8.3 | 0.7 | 2.3 |
| xz | 0.6 | −1.5 | −1.9 | 0.7 | 9.0 | −0.3 |
| xy | −0.6 | −1.6 | −0.4 | 2.3 | −0.3 | 35.6 |

Its least eigenvalue is 6.7 GPa, so it resists every strain. Its inverse is the compliance S, and one over the sum of S's upper left nine entries is the static bulk modulus under even pressure, 36.6 GPa.

### Grüneisen parameters

The force constants were calculated again in each of the twelve strained cells. A mode with eigenvector e and angular frequency ω then has γᵢ = −⟨e|∂D/∂εᵢ|e⟩/(2ω²) = −∂ln ω/∂εᵢ, where D is the dynamical matrix, and its volume parameter is the mean of γ along x, y and z. The optical modes at Γ are these. Modes within 0.005 THz share their mean. No separate long-range electric term is added to the phonons, so the splitting of longitudinal from transverse optical modes is missing at Γ and rough near it.

| Mode | THz | Mostly | γ xx | γ yy | γ zz | γ volume |
| --- | --- | --- | --- | --- | --- | --- |
| 4 | 0.33 | Te 46% | −22.18 | −7.17 | 2.64 | −8.90 |
| 5 | 0.45 | Te 53% | −0.54 | −1.01 | 2.11 | 0.19 |
| 6 | 0.48 | Te 75% | 2.28 | 2.20 | −2.16 | 0.77 |
| 7 | 0.50 | Te 69% | −0.41 | −0.63 | −4.05 | −1.70 |
| 8 | 0.56 | Pb 65% | 3.10 | −2.99 | −11.09 | −3.66 |
| 9 | 0.68 | Sn 47% | −2.13 | −1.07 | −4.61 | −2.60 |
| 10 | 0.73 | Sn 49% | −2.65 | −6.99 | −4.68 | −4.77 |
| 11 | 0.85 | Pb 40% | −0.89 | −1.23 | −0.45 | −0.86 |
| 12 | 0.88 | Te 62% | −2.19 | 0.45 | −1.58 | −1.11 |
| 13 | 0.91 | Sn 56% | 1.80 | 0.32 | −1.14 | 0.33 |
| 14 | 0.92 | Te 45% | 0.79 | −0.72 | −1.46 | −0.46 |
| 15 | 0.96 | Te 56% | −0.41 | −1.22 | 1.33 | −0.10 |
| 16 | 0.98 | Te 65% | 0.43 | 0.00 | 0.40 | 0.28 |
| 17 | 1.01 | Te 74% | 0.44 | −0.43 | −0.10 | −0.03 |
| 18 | 1.07 | Te 60% | −1.13 | −0.63 | −0.28 | −0.68 |
| 19 | 1.14 | Te 59% | −1.33 | −5.07 | 0.88 | −1.84 |
| 20 | 1.18 | Sn 36% | −1.14 | −0.21 | 4.31 | 0.99 |
| 21 | 1.24 | Te 42% | −0.89 | −7.37 | −1.16 | −3.14 |
| 22 | 1.25 | Te 75% | −1.41 | −8.20 | 1.10 | −2.84 |
| 23 | 1.27 | Te 73% | −0.77 | −3.59 | 1.96 | −0.80 |
| 24 | 1.31 | Pb 55% | 0.42 | 1.18 | 2.74 | 1.45 |
| 25 | 1.35 | Te 58% | 0.30 | 1.04 | 1.92 | 1.09 |
| 26 | 1.38 | Te 74% | 1.04 | 0.55 | 1.58 | 1.06 |
| 27 | 1.39 | Te 75% | 1.11 | 1.39 | 1.22 | 1.24 |
| 28 | 1.43 | Te 67% | 3.30 | 3.97 | 3.10 | 3.46 |
| 29 | 1.45 | Te 65% | 1.41 | 3.79 | 3.32 | 2.84 |
| 30 | 1.46 | Te 58% | 0.02 | −0.01 | 3.08 | 1.03 |
| 31 | 1.48 | Te 50% | 5.69 | 1.80 | 2.40 | 3.29 |
| 32 | 1.54 | Te 61% | 3.07 | 0.58 | 2.72 | 2.12 |
| 33 | 1.56 | Te 68% | 1.19 | 1.59 | 1.27 | 1.35 |
| 34 | 1.59 | Te 63% | 0.43 | −0.97 | −0.15 | −0.23 |
| 35 | 1.62 | Te 61% | 1.14 | 2.63 | 1.87 | 1.88 |
| 36 | 1.63 | Te 64% | 1.54 | 1.14 | 1.24 | 1.31 |
| 37 | 1.64 | Te 60% | 0.59 | 1.51 | 1.97 | 1.36 |
| 38 | 1.68 | Sn 50% | 3.63 | 2.42 | 1.17 | 2.40 |
| 39 | 1.70 | Te 57% | 0.63 | 0.74 | 3.43 | 1.60 |
| 40 | 1.73 | Te 46% | 1.52 | 2.49 | 2.32 | 2.11 |
| 41 | 1.76 | Te 59% | 2.63 | 1.75 | 3.65 | 2.68 |
| 42 | 1.77 | Te 57% | 0.57 | 0.68 | 0.62 | 0.63 |
| 43 | 1.77 | Sn 73% | 3.70 | 4.09 | −0.15 | 2.55 |
| 44 | 1.80 | Te 49% | 1.69 | 1.05 | 2.63 | 1.79 |
| 45 | 1.83 | Te 50% | 2.21 | 2.38 | 0.52 | 1.71 |
| 46 | 1.88 | Sn 59% | 3.14 | 2.47 | −0.27 | 1.78 |
| 47 | 1.90 | Sn 48% | 1.06 | 1.40 | 1.00 | 1.15 |
| 48 | 1.90 | Sn 66% | 1.06 | 1.40 | 1.00 | 1.15 |
| 49 | 1.91 | Sn 62% | 2.19 | 2.87 | 0.25 | 1.77 |
| 50 | 1.98 | Te 62% | 2.57 | 2.63 | 0.20 | 1.80 |
| 51 | 1.98 | Sn 56% | 2.57 | 2.63 | 0.20 | 1.80 |
| 52 | 2.02 | Te 53% | 1.02 | 0.75 | 1.87 | 1.21 |
| 53 | 2.12 | Te 61% | 2.38 | 2.21 | 0.86 | 1.82 |
| 54 | 2.15 | Te 63% | 0.41 | 0.28 | 2.01 | 0.90 |
| 55 | 2.17 | Te 69% | 0.60 | 1.65 | 3.60 | 1.95 |
| 56 | 2.19 | Te 65% | 1.99 | 2.42 | 1.75 | 2.05 |
| 57 | 2.21 | Te 68% | 1.05 | 0.84 | 2.07 | 1.32 |
| 58 | 2.28 | Te 71% | 1.64 | 2.02 | 2.51 | 2.06 |
| 59 | 2.32 | Te 67% | 1.70 | 2.49 | 1.61 | 1.93 |
| 60 | 2.36 | Te 71% | 1.22 | 1.56 | 0.92 | 1.24 |
| 61 | 2.38 | Te 76% | 1.23 | 1.63 | 1.12 | 1.32 |
| 62 | 2.39 | Te 76% | 1.52 | 1.90 | 1.31 | 1.58 |
| 63 | 2.44 | Te 71% | 1.77 | 1.56 | 0.71 | 1.35 |
| 64 | 2.47 | Te 80% | 1.44 | 1.13 | 1.52 | 1.36 |
| 65 | 2.52 | Te 82% | 1.21 | 1.46 | 1.00 | 1.22 |
| 66 | 2.52 | Te 73% | 1.21 | 1.46 | 1.00 | 1.22 |
| 67 | 2.55 | Te 78% | 0.77 | 1.08 | 1.17 | 1.00 |
| 68 | 2.57 | Te 84% | 0.43 | −0.03 | 1.63 | 0.67 |
| 69 | 2.59 | Te 84% | 0.06 | 0.43 | 1.41 | 0.63 |
| 70 | 2.62 | Te 81% | 0.99 | 0.87 | 0.52 | 0.79 |
| 71 | 2.65 | Te 83% | 1.22 | 0.98 | 1.59 | 1.26 |
| 72 | 2.67 | Te 91% | 0.81 | 0.06 | −0.13 | 0.25 |
| 73 | 2.69 | Te 95% | 0.22 | −0.34 | 0.35 | 0.07 |
| 74 | 2.70 | Te 89% | −0.19 | −0.61 | 0.58 | −0.08 |
| 75 | 2.71 | Te 89% | 0.65 | 0.62 | 0.90 | 0.72 |
| 76 | 2.73 | Te 95% | 0.90 | 1.29 | 0.41 | 0.86 |
| 77 | 2.77 | Te 86% | 1.53 | 1.09 | 0.73 | 1.12 |
| 78 | 2.79 | Te 87% | 0.91 | 0.67 | 0.14 | 0.58 |
| 79 | 2.80 | Te 84% | 0.56 | 0.89 | 2.20 | 1.22 |
| 80 | 2.82 | Te 86% | 1.86 | 2.20 | 0.25 | 1.44 |
| 81 | 2.84 | Te 86% | 0.70 | 0.54 | 1.07 | 0.77 |
| 82 | 2.85 | Te 84% | 1.49 | 2.61 | −0.17 | 1.31 |
| 83 | 2.87 | Te 84% | −0.70 | 0.20 | 0.55 | 0.02 |
| 84 | 2.89 | Te 88% | 1.26 | 1.31 | 0.67 | 1.08 |
| 85 | 2.91 | Te 84% | 0.07 | 0.30 | 0.68 | 0.35 |
| 86 | 2.94 | Te 89% | 1.21 | 1.30 | 0.75 | 1.09 |
| 87 | 2.95 | Te 89% | 0.51 | 1.21 | 2.29 | 1.34 |
| 88 | 2.97 | Te 81% | 1.38 | 2.32 | −0.33 | 1.12 |
| 89 | 2.98 | Te 82% | 0.28 | 1.38 | 0.44 | 0.70 |
| 90 | 3.00 | Te 90% | −0.22 | −0.60 | −0.24 | −0.35 |
| 91 | 3.01 | Te 87% | 0.95 | 1.33 | 0.42 | 0.90 |
| 92 | 3.04 | Te 84% | 2.05 | 1.94 | −0.05 | 1.31 |
| 93 | 3.05 | Te 84% | 0.54 | 0.19 | 0.68 | 0.47 |
| 94 | 3.07 | Te 93% | 0.34 | 0.64 | 2.13 | 1.04 |
| 95 | 3.16 | Te 75% | −0.20 | 0.99 | 0.73 | 0.51 |
| 96 | 3.18 | Te 78% | 0.07 | −0.45 | 0.05 | −0.11 |
| 97 | 3.20 | Te 66% | 0.75 | 1.25 | 0.80 | 0.93 |
| 98 | 3.24 | Te 78% | 0.49 | 1.44 | 0.78 | 0.91 |
| 99 | 3.34 | Te 68% | 1.27 | 1.73 | 1.02 | 1.34 |
| 100 | 3.40 | Te 50% | 1.15 | 2.18 | 0.64 | 1.32 |
| 101 | 3.43 | Sr 52% | 1.49 | 1.39 | 2.45 | 1.78 |
| 102 | 3.44 | Te 50% | 0.49 | 0.92 | 0.70 | 0.71 |
| 103 | 3.51 | Te 57% | 0.86 | 0.36 | 0.61 | 0.61 |
| 104 | 3.54 | Sr 48% | 1.72 | 1.24 | 1.45 | 1.47 |
| 105 | 3.61 | Te 56% | 1.11 | 0.62 | 0.58 | 0.77 |
| 106 | 3.62 | Te 55% | 1.08 | 0.73 | 0.60 | 0.80 |
| 107 | 3.72 | Sn 49% | 1.30 | 1.13 | −0.06 | 0.79 |
| 108 | 3.73 | Te 51% | 1.37 | 1.29 | 0.08 | 0.91 |
| 109 | 3.80 | Sn 49% | 1.50 | 0.82 | 0.30 | 0.87 |
| 110 | 3.88 | Te 76% | 0.72 | −0.22 | 0.75 | 0.42 |
| 111 | 3.94 | Sr 63% | 1.30 | 1.38 | 1.61 | 1.43 |
| 112 | 3.96 | Sr 68% | 1.46 | 1.63 | 1.39 | 1.49 |
| 113 | 4.10 | Te 90% | 1.58 | 1.15 | −0.68 | 0.68 |
| 114 | 4.15 | Te 92% | 1.92 | 0.86 | −0.73 | 0.68 |
| 115 | 4.22 | Sn 51% | 0.28 | 0.24 | 2.19 | 0.90 |
| 116 | 4.30 | Te 90% | 2.22 | 1.53 | 0.75 | 1.50 |
| 117 | 4.31 | Te 84% | 1.92 | 1.72 | 0.49 | 1.38 |
| 118 | 4.36 | Te 46% | 0.55 | 0.53 | 2.04 | 1.04 |
| 119 | 4.38 | Te 44% | 0.49 | 0.59 | 2.19 | 1.09 |
| 120 | 4.40 | Te 48% | 1.12 | 1.28 | 1.21 | 1.20 |
| 121 | 4.46 | Sr 53% | 1.80 | 1.55 | 1.36 | 1.57 |
| 122 | 4.48 | Sr 52% | 1.40 | 1.30 | 1.24 | 1.31 |
| 123 | 4.56 | Sr 49% | 1.03 | 1.24 | 1.40 | 1.22 |
| 124 | 4.62 | Te 83% | 0.30 | 0.01 | 2.10 | 0.80 |
| 125 | 4.64 | Te 89% | 0.01 | −0.03 | 2.19 | 0.72 |
| 126 | 4.78 | Te 96% | −0.42 | −0.81 | 2.02 | 0.26 |

Over the whole mesh, with the branches numbered by frequency at each wave vector:

| Branch | Range (THz) | Mean γ | Its standard deviation | Heat capacity at 300 K (k) | Mostly |
| --- | --- | --- | --- | --- | --- |
| 1 | 0.17i to 0.66 | −2.20 | 1.83 | 0.972 | Pb 58% |
| 2 | 0.15 to 0.79 | −3.16 | 2.19 | 0.999 | Pb 64% |
| 3 | 0.30 to 0.98 | −0.10 | 1.04 | 0.999 | Pb 36% |
| 4 | 0.35 to 1.07 | 0.09 | 1.05 | 0.998 | Te 38% |
| 5 | 0.44 to 1.11 | 0.29 | 0.98 | 0.998 | Te 40% |
| 6 | 0.48 to 1.15 | 0.54 | 0.78 | 0.998 | Te 44% |
| 7 | 0.56 to 1.17 | 0.60 | 0.77 | 0.998 | Te 44% |
| 8 | 0.59 to 1.23 | 0.71 | 0.57 | 0.998 | Te 45% |
| 9 | 0.71 to 1.27 | 0.74 | 0.63 | 0.998 | Te 48% |
| 10 | 0.75 to 1.30 | 0.73 | 0.66 | 0.997 | Te 45% |
| 11 | 0.83 to 1.31 | 0.84 | 0.51 | 0.997 | Te 47% |
| 12 | 0.86 to 1.32 | 1.00 | 0.46 | 0.997 | Te 52% |
| 13 | 0.89 to 1.36 | 0.92 | 0.46 | 0.997 | Te 52% |
| 14 | 0.94 to 1.38 | 0.85 | 0.44 | 0.997 | Te 51% |
| 15 | 0.96 to 1.40 | 0.91 | 0.37 | 0.997 | Te 51% |
| 16 | 1.00 to 1.42 | 0.91 | 0.38 | 0.997 | Te 53% |
| 17 | 1.02 to 1.44 | 0.90 | 0.35 | 0.996 | Te 49% |
| 18 | 1.10 to 1.48 | 0.86 | 0.61 | 0.996 | Te 51% |
| 19 | 1.12 to 1.49 | 1.06 | 0.45 | 0.996 | Te 54% |
| 20 | 1.18 to 1.54 | 1.17 | 0.43 | 0.996 | Te 55% |
| 21 | 1.24 to 1.55 | 1.26 | 0.33 | 0.996 | Te 57% |
| 22 | 1.28 to 1.56 | 1.30 | 0.34 | 0.996 | Te 57% |
| 23 | 1.30 to 1.59 | 1.41 | 0.31 | 0.996 | Te 57% |
| 24 | 1.33 to 1.61 | 1.46 | 0.35 | 0.995 | Te 58% |
| 25 | 1.35 to 1.63 | 1.43 | 0.34 | 0.995 | Te 56% |
| 26 | 1.36 to 1.65 | 1.52 | 0.32 | 0.995 | Te 56% |
| 27 | 1.38 to 1.69 | 1.53 | 0.31 | 0.995 | Te 55% |
| 28 | 1.41 to 1.71 | 1.53 | 0.30 | 0.995 | Te 56% |
| 29 | 1.44 to 1.73 | 1.60 | 0.37 | 0.995 | Te 54% |
| 30 | 1.46 to 1.74 | 1.55 | 0.25 | 0.994 | Te 51% |
| 31 | 1.49 to 1.76 | 1.58 | 0.44 | 0.994 | Te 55% |
| 32 | 1.52 to 1.78 | 1.65 | 0.46 | 0.994 | Te 55% |
| 33 | 1.55 to 1.81 | 1.62 | 0.40 | 0.994 | Te 56% |
| 34 | 1.58 to 1.83 | 1.64 | 0.41 | 0.994 | Te 55% |
| 35 | 1.61 to 1.85 | 1.66 | 0.43 | 0.994 | Te 54% |
| 36 | 1.63 to 1.88 | 1.67 | 0.31 | 0.993 | Te 54% |
| 37 | 1.64 to 1.91 | 1.64 | 0.33 | 0.993 | Te 58% |
| 38 | 1.67 to 1.92 | 1.69 | 0.39 | 0.993 | Te 57% |
| 39 | 1.70 to 1.95 | 1.70 | 0.47 | 0.993 | Te 58% |
| 40 | 1.71 to 1.98 | 1.73 | 0.45 | 0.993 | Te 59% |
| 41 | 1.73 to 1.99 | 1.72 | 0.43 | 0.992 | Te 59% |
| 42 | 1.76 to 2.02 | 1.67 | 0.39 | 0.992 | Te 58% |
| 43 | 1.77 to 2.04 | 1.82 | 0.53 | 0.992 | Te 58% |
| 44 | 1.79 to 2.07 | 1.82 | 0.44 | 0.992 | Te 58% |
| 45 | 1.83 to 2.12 | 1.95 | 0.48 | 0.991 | Te 59% |
| 46 | 1.86 to 2.14 | 1.92 | 0.44 | 0.991 | Te 58% |
| 47 | 1.89 to 2.15 | 1.95 | 0.44 | 0.991 | Te 58% |
| 48 | 1.92 to 2.18 | 1.97 | 0.56 | 0.991 | Te 58% |
| 49 | 1.94 to 2.20 | 2.15 | 0.52 | 0.991 | Te 58% |
| 50 | 1.97 to 2.24 | 2.10 | 0.49 | 0.990 | Te 60% |
| 51 | 1.99 to 2.26 | 1.99 | 0.39 | 0.990 | Te 64% |
| 52 | 2.02 to 2.27 | 1.92 | 0.40 | 0.990 | Te 64% |
| 53 | 2.08 to 2.30 | 1.84 | 0.43 | 0.990 | Te 68% |
| 54 | 2.11 to 2.33 | 1.87 | 0.45 | 0.990 | Te 69% |
| 55 | 2.14 to 2.35 | 1.84 | 0.37 | 0.989 | Te 70% |
| 56 | 2.17 to 2.36 | 1.86 | 0.40 | 0.989 | Te 71% |
| 57 | 2.20 to 2.39 | 1.77 | 0.36 | 0.989 | Te 73% |
| 58 | 2.25 to 2.41 | 1.83 | 0.32 | 0.988 | Te 73% |
| 59 | 2.29 to 2.43 | 1.69 | 0.39 | 0.988 | Te 75% |
| 60 | 2.31 to 2.45 | 1.66 | 0.35 | 0.988 | Te 75% |
| 61 | 2.35 to 2.49 | 1.64 | 0.32 | 0.988 | Te 76% |
| 62 | 2.37 to 2.51 | 1.59 | 0.29 | 0.987 | Te 77% |
| 63 | 2.42 to 2.53 | 1.55 | 0.26 | 0.987 | Te 78% |
| 64 | 2.45 to 2.56 | 1.52 | 0.29 | 0.987 | Te 78% |
| 65 | 2.48 to 2.60 | 1.49 | 0.33 | 0.987 | Te 79% |
| 66 | 2.50 to 2.62 | 1.44 | 0.29 | 0.986 | Te 79% |
| 67 | 2.53 to 2.64 | 1.42 | 0.35 | 0.986 | Te 80% |
| 68 | 2.55 to 2.66 | 1.41 | 0.32 | 0.986 | Te 81% |
| 69 | 2.57 to 2.69 | 1.41 | 0.32 | 0.985 | Te 80% |
| 70 | 2.60 to 2.71 | 1.39 | 0.32 | 0.985 | Te 80% |
| 71 | 2.62 to 2.72 | 1.26 | 0.45 | 0.985 | Te 82% |
| 72 | 2.65 to 2.74 | 1.32 | 0.40 | 0.985 | Te 82% |
| 73 | 2.66 to 2.76 | 1.22 | 0.42 | 0.985 | Te 82% |
| 74 | 2.68 to 2.79 | 1.17 | 0.43 | 0.984 | Te 83% |
| 75 | 2.69 to 2.83 | 1.17 | 0.42 | 0.984 | Te 83% |
| 76 | 2.71 to 2.85 | 1.20 | 0.32 | 0.984 | Te 83% |
| 77 | 2.73 to 2.87 | 1.17 | 0.34 | 0.984 | Te 84% |
| 78 | 2.76 to 2.88 | 1.11 | 0.34 | 0.983 | Te 83% |
| 79 | 2.78 to 2.89 | 1.12 | 0.30 | 0.983 | Te 84% |
| 80 | 2.80 to 2.91 | 1.14 | 0.28 | 0.983 | Te 84% |
| 81 | 2.82 to 2.92 | 1.14 | 0.21 | 0.983 | Te 84% |
| 82 | 2.84 to 2.94 | 1.13 | 0.24 | 0.983 | Te 84% |
| 83 | 2.86 to 2.96 | 1.15 | 0.23 | 0.982 | Te 85% |
| 84 | 2.87 to 2.98 | 1.17 | 0.29 | 0.982 | Te 84% |
| 85 | 2.89 to 2.99 | 1.20 | 0.24 | 0.982 | Te 84% |
| 86 | 2.91 to 3.01 | 1.23 | 0.18 | 0.982 | Te 84% |
| 87 | 2.93 to 3.02 | 1.21 | 0.16 | 0.982 | Te 84% |
| 88 | 2.94 to 3.04 | 1.21 | 0.19 | 0.981 | Te 83% |
| 89 | 2.95 to 3.06 | 1.19 | 0.24 | 0.981 | Te 82% |
| 90 | 2.96 to 3.07 | 0.99 | 0.41 | 0.981 | Te 81% |
| 91 | 2.98 to 3.09 | 1.00 | 0.32 | 0.981 | Te 80% |
| 92 | 3.00 to 3.11 | 0.84 | 0.41 | 0.980 | Te 79% |
| 93 | 3.01 to 3.15 | 0.86 | 0.35 | 0.980 | Te 77% |
| 94 | 3.02 to 3.18 | 0.71 | 0.44 | 0.980 | Te 76% |
| 95 | 3.04 to 3.23 | 0.79 | 0.40 | 0.979 | Te 73% |
| 96 | 3.08 to 3.25 | 0.80 | 0.41 | 0.979 | Te 70% |
| 97 | 3.13 to 3.29 | 0.79 | 0.36 | 0.978 | Te 66% |
| 98 | 3.15 to 3.33 | 0.79 | 0.25 | 0.978 | Te 65% |
| 99 | 3.18 to 3.37 | 0.66 | 0.37 | 0.978 | Te 66% |
| 100 | 3.23 to 3.40 | 0.62 | 0.43 | 0.977 | Te 64% |
| 101 | 3.26 to 3.43 | 0.77 | 0.34 | 0.977 | Te 61% |
| 102 | 3.31 to 3.45 | 0.82 | 0.34 | 0.976 | Te 60% |
| 103 | 3.33 to 3.50 | 0.75 | 0.27 | 0.976 | Te 60% |
| 104 | 3.35 to 3.54 | 0.78 | 0.31 | 0.975 | Te 62% |
| 105 | 3.39 to 3.61 | 0.52 | 0.36 | 0.975 | Te 66% |
| 106 | 3.44 to 3.66 | 0.60 | 0.25 | 0.974 | Te 59% |
| 107 | 3.48 to 3.70 | 0.55 | 0.32 | 0.973 | Te 59% |
| 108 | 3.50 to 3.72 | 0.59 | 0.35 | 0.973 | Te 62% |
| 109 | 3.58 to 3.79 | 0.49 | 0.27 | 0.972 | Te 64% |
| 110 | 3.64 to 3.88 | 0.40 | 0.33 | 0.971 | Te 71% |
| 111 | 3.68 to 3.94 | 0.41 | 0.39 | 0.970 | Te 78% |
| 112 | 3.72 to 4.01 | 0.58 | 0.44 | 0.969 | Te 71% |
| 113 | 3.80 to 4.11 | 0.85 | 0.30 | 0.967 | Te 73% |
| 114 | 3.85 to 4.16 | 0.89 | 0.38 | 0.966 | Te 72% |
| 115 | 3.98 to 4.22 | 0.85 | 0.43 | 0.965 | Te 67% |
| 116 | 4.03 to 4.27 | 1.01 | 0.24 | 0.964 | Te 55% |
| 117 | 4.12 to 4.33 | 1.15 | 0.26 | 0.963 | Te 54% |
| 118 | 4.22 to 4.36 | 1.14 | 0.28 | 0.962 | Te 42% |
| 119 | 4.25 to 4.40 | 1.08 | 0.21 | 0.961 | Te 43% |
| 120 | 4.33 to 4.47 | 1.23 | 0.29 | 0.960 | Te 39% |
| 121 | 4.37 to 4.49 | 1.43 | 0.21 | 0.959 | Sr 50% |
| 122 | 4.47 to 4.54 | 1.18 | 0.32 | 0.958 | Te 67% |
| 123 | 4.51 to 4.59 | 1.11 | 0.26 | 0.957 | Te 68% |
| 124 | 4.56 to 4.65 | 1.18 | 0.30 | 0.956 | Te 64% |
| 125 | 4.61 to 4.70 | 1.13 | 0.29 | 0.955 | Te 67% |
| 126 | 4.69 to 4.78 | 0.71 | 0.21 | 0.954 | Te 86% |

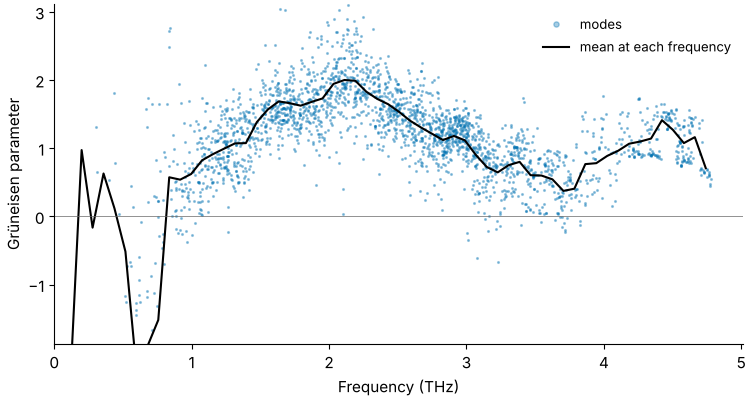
The volume Grüneisen parameters of 2,500 modes of F1 picked at random from the mesh, of which 30 lie outside the plot. A positive one softens as the crystal swells. Modes with a negative one hold 3.9% of the heat capacity at 300 K.

### Expansion to first order

Warming at a fixed cell builds up a thermal pressure, positive in compression, whose slope with temperature is Σ c·γᵢ/V over the modes, where c is a mode's heat capacity. Letting the cell yield turns that into α = S·Σ c·γ/V. At 300 K, Cv = 2.9536 k per atom and V = 31.777 Å³ per atom, so Cv/V = 1.2833 MPa/K.

| Direction | γ, weighted by heat capacity | Thermal pressure's slope (MPa/K) | α (10⁻⁶/K) |
| --- | --- | --- | --- |
| xx | 1.492 | 1.915 | 31.84 |
| yy | 1.168 | 1.499 | −2.11 |
| zz | 0.784 | 1.006 | 8.34 |
| yz | 0.105 | 0.134 | 21.05 |
| xz | −0.021 | −0.026 | −5.64 |
| xy | −0.119 | −0.153 | −5.14 |

The first three add up to a volume coefficient of 38.1×10⁻⁶/K, and the shears are engineering strains. The tensor's principal values are −8.6, 14.1, 32.6×10⁻⁶/K. Zero-point motion alone swells the static cell by 0.24% in volume. The heat capacity at constant pressure adds T·V·α·C·α, which is 0.0483 k per atom at 300 K.

| T (K) | γ = αBV/Cv | α along a (10⁻⁶/K) | along b | along c | α volume | Volume over the static one (%) | Cp (J/(K mol of atoms)) |
| --- | --- | --- | --- | --- | --- | --- | --- |
| 30 | 0.993 | 14.90 | −2.51 | 2.36 | 13.12 | 0.248 | 9.266 |
| 40 | 1.053 | 19.47 | −2.29 | 4.54 | 19.56 | 0.265 | 13.034 |
| 50 | 1.073 | 22.69 | −2.15 | 6.23 | 24.23 | 0.287 | 15.862 |
| 75 | 1.084 | 27.13 | −2.04 | 8.81 | 30.84 | 0.357 | 20.004 |
| 100 | 1.086 | 29.14 | −2.03 | 10.06 | 33.89 | 0.438 | 21.979 |
| 125 | 1.086 | 30.18 | −2.04 | 10.74 | 35.48 | 0.525 | 23.037 |
| 150 | 1.086 | 30.78 | −2.04 | 11.13 | 36.40 | 0.615 | 23.666 |
| 200 | 1.086 | 31.40 | −2.05 | 11.55 | 37.36 | 0.800 | 24.357 |
| 250 | 1.086 | 31.70 | −2.05 | 11.75 | 37.82 | 0.988 | 24.725 |
| 300 | 1.086 | 31.86 | −2.06 | 11.86 | 38.07 | 1.177 | 24.960 |
| 350 | 1.086 | 31.96 | −2.06 | 11.93 | 38.22 | 1.368 | 25.130 |
| 400 | 1.086 | 32.02 | −2.06 | 11.97 | 38.32 | 1.560 | 25.265 |
| 450 | 1.086 | 32.07 | −2.06 | 12.00 | 38.39 | 1.751 | 25.379 |
| 500 | 1.086 | 32.10 | −2.06 | 12.03 | 38.44 | 1.944 | 25.481 |
| 600 | 1.086 | 32.14 | −2.06 | 12.06 | 38.51 | 2.328 | 25.662 |
| 700 | 1.086 | 32.17 | −2.06 | 12.07 | 38.55 | 2.714 | 25.826 |
| 800 | 1.086 | 32.18 | −2.06 | 12.08 | 38.57 | 3.099 | 25.981 |
| 900 | 1.086 | 32.19 | −2.06 | 12.09 | 38.59 | 3.485 | 26.130 |

Under 30 K the mesh is too coarse for the few modes that count. By 1000 K the strain from warming has passed 1.7% in the mean or 3% in one direction, and a theory of first order gives no value.

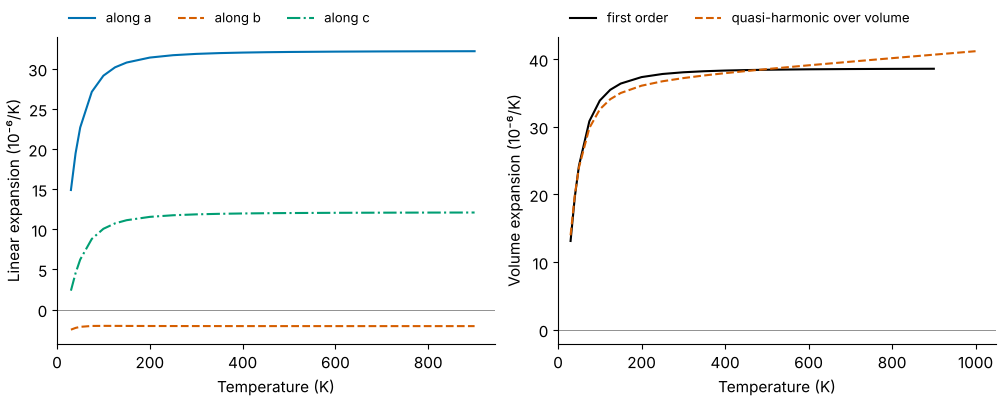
The coefficients of thermal expansion of F1, along the conventional cell's axes to first order (left) and of its volume (right). The first-order curves end before the strain from warming passes 1.7% in the mean or 3% in one direction. The quasi-harmonic curve ends where its least free energy leaves the volumes in the fit, or at 1,000 K.

### The quasi-harmonic approximation over volume

At each of these volumes the cell's shape and the atoms were relaxed in the static potential, and the phonons were calculated again. Energies are in meV per atom, the static one being measured from the static minimum.

| Change (%) | Volume (Å³/atom) | Static energy | Static pressure (GPa) | Lowest mode (THz) | Mean (THz) | Phonons' free energy at 0 K | 300 K | 600 K | 900 K | In the fit |
| --- | --- | --- | --- | --- | --- | --- | --- | --- | --- | --- |
| −3.5 | 30.664 | 4.84 | 1.436 | 0.34i | 2.605 | 16.16 | −74.90 | −258.27 | −482.00 | no |
| −2.0 | 31.141 | 1.54 | 0.789 | 0.25i | 2.555 | 15.85 | −76.41 | −261.25 | −486.45 | no |
| −1.0 | 31.459 | 0.38 | 0.383 | 0.22i | 2.521 | 15.64 | −77.48 | −263.37 | −489.62 | yes |
| 0.0 | 31.777 | 0.00 | 0.000 | 0.16i | 2.490 | 15.45 | −78.44 | −265.27 | −492.48 | yes |
| 1.0 | 32.094 | 0.35 | −0.343 | 0.15i | 2.467 | 15.30 | −79.20 | −266.77 | −494.73 | yes |
| 2.0 | 32.412 | 1.35 | −0.665 | 0.10i | 2.447 | 15.18 | −79.84 | −268.05 | −496.65 | yes |
| 3.5 | 32.889 | 3.99 | −1.102 | 0.07i | 2.418 | 15.00 | −80.92 | −270.20 | −499.87 | yes |
| 5.0 | 33.365 | 7.85 | −1.483 | 0.05i | 2.389 | 14.82 | −82.24 | −272.82 | −503.79 | yes |
| 7.0 | 34.001 | 14.62 | −1.923 | 0.05 | 2.360 | 14.64 | −83.46 | −275.25 | −507.43 | yes |
| 9.5 | 34.795 | 25.32 | −2.374 | 0.07 | 2.325 | 14.42 | −85.21 | −278.74 | −512.66 | yes |

Modes that are imaginary or under 0.1 THz are left out of the sums, and take their entropy with them. So the fit uses the longest run of volumes round the static one in which a real lowest mode keeps a third of its frequency, the share that is left out changes by under 0.05%, the cell relaxed, and the results lie on smooth curves.

The static energy is fitted by a third-order Birch–Murnaghan curve, which gives the calculated pressures within 0.01 GPa, and the phonons' free energy by a parabola, which misses it at 300 K by at most 0.122 meV per atom. Their sum F is least at the equilibrium volume. There B = V·∂²F/∂V², α = (∂s/∂V)/B with s the entropy, and Cp = Cv + T·V·B·α².

| T (K) | Volume (Å³/atom) | B (GPa) | α volume (10⁻⁶/K) | The same to first order | Cp (J/(K mol of atoms)) |
| --- | --- | --- | --- | --- | --- |
| 0 | 31.8450 | 36.1 | 0.0 | 0.0 | 0.000 |
| 50 | 31.8617 | 35.9 | 24.0 | 24.2 | 15.871 |
| 75 | 31.8834 | 35.7 | 29.8 | 30.8 | 19.999 |
| 100 | 31.9084 | 35.5 | 32.6 | 33.9 | 21.959 |
| 125 | 31.9351 | 35.3 | 34.1 | 35.5 | 23.002 |
| 150 | 31.9626 | 35.2 | 35.0 | 36.4 | 23.618 |
| 200 | 32.0193 | 34.8 | 36.1 | 37.4 | 24.284 |
| 250 | 32.0777 | 34.5 | 36.7 | 37.8 | 24.628 |
| 300 | 32.1369 | 34.1 | 37.2 | 38.1 | 24.841 |
| 350 | 32.1978 | 33.8 | 37.6 | 38.2 | 24.990 |
| 400 | 32.2587 | 33.5 | 37.9 | 38.3 | 25.104 |
| 450 | 32.3196 | 33.1 | 38.2 | 38.4 | 25.199 |
| 500 | 32.3822 | 32.8 | 38.5 | 38.4 | 25.282 |
| 600 | 32.5081 | 32.2 | 39.1 | 38.5 | 25.425 |
| 700 | 32.6357 | 31.5 | 39.6 | 38.5 | 25.554 |
| 800 | 32.7667 | 30.9 | 40.2 | 38.6 | 25.676 |
| 900 | 32.8993 | 30.3 | 40.7 | 38.6 | 25.794 |
| 1000 | 33.0345 | 29.7 | 41.2 | none | 25.910 |

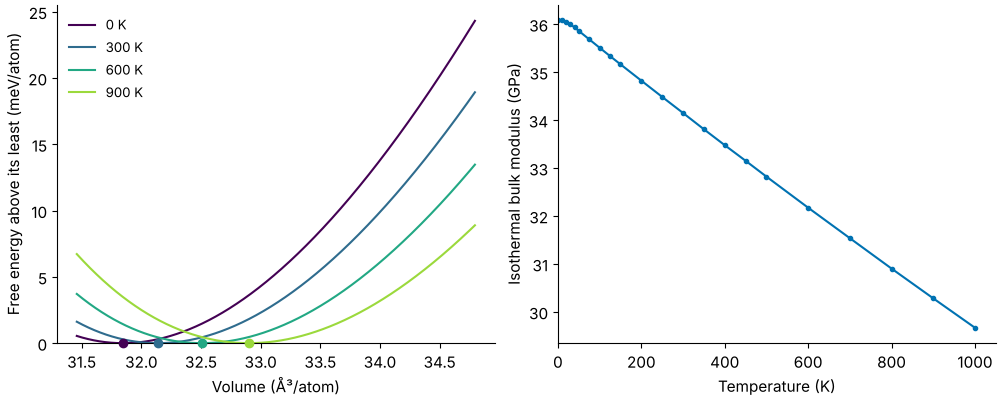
The fitted quasi-harmonic free energy of F1 against volume, each curve measured from its own lowest value, with a dot on each minimum that lies inside the range (left). The bulk modulus is the curvature at the minimum (right).

### Error bars

The first-order calculation was repeated with a supercell of 504 atoms, a mesh of 14×4×2 and strains of ±1.0%. Its lowest mode is 0.19 THz. At 300 K the two runs give the following.

| Run | α along a (10⁻⁶/K) | along b | along c | α volume | γ = αBV/Cv | Static B (GPa) | Cp (J/(K mol of atoms)) | Entropy (J/(K mol of atoms)) |
| --- | --- | --- | --- | --- | --- | --- | --- | --- |
| Main | 31.86 | −2.06 | 11.86 | 38.07 | 1.09 | 36.62 | 24.96 | 50.55 |
| Repeated | 29.55 | −2.00 | 12.64 | 37.04 | 1.06 | 36.58 | 24.93 | 50.56 |

The fit over volume was repeated without an outer volume.

| Fit | B (GPa) | α volume (10⁻⁶/K) |
| --- | --- | --- |
| All volumes | 34.15 | 37.21 |
| Without the smallest | 33.87 | 36.26 |
| Without the largest | 34.43 | 37.13 |

The potential was tested against r²SCAN+rVV10 in a cell of 42 atoms of F1, at rest and with every atom moved at random by about 0.06 Å along each axis, one way and then the opposite way. The part of the forces that changes sign is harmonic, and the part that keeps its sign is anharmonic.

| Part | DFT's rms force (eV/Å) | The potential's over DFT's, by least squares | Rms miss |
| --- | --- | --- | --- |
| Harmonic | 0.2396 | 0.91 | 11% |
| Anharmonic | 0.0441 | 0.94 | 14% |

Scaling each set of constants to match DFT gives a further row. The expansion goes as the cubic constants over the square of the harmonic ones, γ as their plain ratio, B as the harmonic ones, and the entropy as −1.5R times their logarithm.

| Value | Source | Arithmetic | Change |
| --- | --- | --- | --- |
| Volume expansion, first order (10⁻⁶/K) | supercell, mesh and strain | 37.04 − 38.07 | −1.03 |
| Volume expansion, first order (10⁻⁶/K) | the two theories | 37.21 − 38.07 | −0.86 |
| Volume expansion, first order (10⁻⁶/K) | the potential against DFT | 38.07 × (0.91²/0.94 − 1) | −4.53 |
| Volume expansion, quasi-harmonic over volume (10⁻⁶/K) | the two theories | 38.07 − 37.21 | 0.86 |
| Volume expansion, quasi-harmonic over volume (10⁻⁶/K) | the fit's range | 36.26 − 37.21 | −0.95 |
| Volume expansion, quasi-harmonic over volume (10⁻⁶/K) | the potential against DFT | 37.21 × (0.91²/0.94 − 1) | −4.43 |
| Grüneisen parameter, αBV/Cv | supercell, mesh and strain | 1.06 − 1.09 | −0.03 |
| Grüneisen parameter, αBV/Cv | the two theories | −0.86 × 0.0285, which is BV/Cv in 10⁶ K | −0.02 |
| Grüneisen parameter, αBV/Cv | the potential against DFT | 1.09 × (0.91/0.94 − 1) | −0.03 |
| Cp (J/(K mol of atoms)) | supercell, mesh and strain | 24.93 − 24.96 | −0.03 |
| Cp (J/(K mol of atoms)) | the expansion's bar | 2 × 4.72/55.36 × 0.40, which is Cp − Cv; 55.36 is the sum of the principal expansions without their signs | 0.07 |
| Vibrational entropy (J/(K mol of atoms)) | supercell, mesh and strain | 50.56 − 50.55 | 0.01 |
| Vibrational entropy (J/(K mol of atoms)) | the potential against DFT | 1.5R × ln 0.91 | −1.18 |
| Static bulk modulus (GPa) | supercell, mesh and strain | 36.58 − 36.62 | −0.04 |
| Static bulk modulus (GPa) | the potential against DFT | 36.62 × (1/0.91 − 1) | 3.62 |
| Bulk modulus, quasi-harmonic over volume (GPa) | the fit's range | 33.87 − 34.15 | −0.28 |
| Bulk modulus, quasi-harmonic over volume (GPa) | the potential against DFT | 34.15 × (1/0.91 − 1) | 3.38 |

A value's bar is the root of the sum of the squares of its changes, and at least one in the last place that is printed.

## The polymorph's values

| At 300 K | Value | Error bar | The bar covers |
| --- | --- | --- | --- |
| Volume expansion, first order (10⁻⁶/K) | 38.1 | ±4.7 | supercell, mesh and strain; the two theories; the potential against DFT |
| Volume expansion, quasi-harmonic over volume (10⁻⁶/K) | 37.2 | ±4.6 | the two theories; the fit's range; the potential against DFT |
| Grüneisen parameter, αBV/Cv | 1.09 | ±0.05 | supercell, mesh and strain; the two theories; the potential against DFT |
| Cp (J/(K mol of atoms)) | 24.96 | ±0.08 | supercell, mesh and strain; the expansion's bar |
| Vibrational entropy (J/(K mol of atoms)) | 50.55 | ±1.18 | supercell, mesh and strain; the potential against DFT |
| Static bulk modulus (GPa) | 36.6 | ±3.6 | supercell, mesh and strain; the potential against DFT |
| Bulk modulus, quasi-harmonic over volume (GPa) | 34.1 | ±3.4 | the fit's range; the potential against DFT |
| Cp (J/(g K)) | 0.194 | ±0.001 | supercell, mesh and strain; the expansion's bar |
| Debye temperature of the hot limit, from the mean square frequency (K) | 167 | not calculated | nothing |

The linear expansion of F1 at 300 K, to first order and in 10⁻⁶/K, is:

| Run | Along a | Along b | Along c | Least principal value | Middle | Greatest |
| --- | --- | --- | --- | --- | --- | --- |
| Main | 31.9 | −2.1 | 11.9 | −8.6 | 14.1 | 32.6 |
| Repeated with other settings | 29.6 | −2.0 | 12.6 | −7.4 | 13.9 | 30.5 |

As a test, six supercells were drawn from the harmonic phonons' own distribution of displacements, with zero-point motion. This is the rms force that the harmonic constants miss in them, as a share of the whole, at the first of 100, 300 and 600 K where it passes 40%. The test's supercell is smaller than the phonons', and has harmonic constants of its own. A large share need not shift an element's mean frequency much.

| T (K) | All atoms of F1 | Sr | Sn | Te | Pb |
| --- | --- | --- | --- | --- | --- |
| 300 | 40% | 23% | 48% | 37% | 46% |
| 600 | 54% | 36% | 59% | 51% | 69% |

No bar covers anharmonicity beyond the quasi-harmonic level or the functional's error. The test against DFT enters only as overall ratios of the forces in a fixed cell, and strains nothing, so the potential's error can be far over these bars, most of all in the bulk modulus. With the force constants interpolated between the supercell's own wave vectors, F1 has imaginary modes down to 0.21i THz, which are left out of any sum that meets them. At q = (−1/18, −2/9, 1/9) in the conventional cell's reciprocal axes, interpolation gives 0.21i THz, and a supercell that holds that wave vector gives 0.26 THz. So that mode is an artefact of the interpolation. In F1 54% of the rms force at 600 K isn't harmonic, so its values at that temperature and above are rough. For Sn in F1 48% of the rms force isn't harmonic at 300 K, so that element's motion is rough from there. No separate long-range electric term is added to the phonons, so the splitting of longitudinal from transverse optical modes is missing at Γ and rough near it. Values above room temperature assume that the phase survives. The electrons' heat capacity is left out.
